# Bound pairs of defects: MnVFeCl8, polymorph F3

The nominal charges in MnVFeCl8 are Mn +2, V +4, Fe +2 and Cl -1.

Defects of opposite charge attract, and two antisites that undo each other can sit side by side. So the cheapest neutral exchanges or pairs of vacancies were put in one cell and relaxed, the first on its chosen site and the second on the nearest site of its kind. A vacancy near its own interstitial wasn't tried. Such a pair may heal, but where it doesn't it can be much cheaper than the two apart. Such a cell is neutral, but its dipole still meets its images. That is taken away as for two point charges, of the size that the two have when apart, in the static permittivity, and half of it joins the error bar, taken at their nominal charges if those are larger.

The supercell of 88 atoms, the settings of VASP's r²SCAN+rVV10+U, the formation energy and the crystal's chemical potentials are those of the native point defects. There the perfect cell's energy was −818.9086 eV, and the band edges gave E_v = 1.132 eV and a gap of 1.36 eV.

## The Fe-on-Mn antisite with the Mn-on-Fe antisite

The two sites are 6.04 Å apart in the perfect crystal. VASP printed this energy after each step of the relaxation, in eV, and then these last iterations.

```
   1 F= -.81812744E+03 E0= -.81812744E+03  d E =-.135902E-15  mag=     0.0000
   1 F= -.81833479E+03 E0= -.81833479E+03  d E =-.818335E+03  mag=    -0.0000
   2 F= -.81835622E+03 E0= -.81835622E+03  d E =-.818356E+03  mag=     0.0000
   3 F= -.81834917E+03 E0= -.81834917E+03  d E =-.818349E+03  mag=    -0.0000
   4 F= -.81836565E+03 E0= -.81836565E+03  d E =-.818366E+03  mag=    -0.0000
   5 F= -.81835409E+03 E0= -.81835409E+03  d E =-.818354E+03  mag=    -0.0000
   6 F= -.81836153E+03 E0= -.81836153E+03  d E =-.818362E+03  mag=    -0.0000
   7 F= -.81833716E+03 E0= -.81833716E+03  d E =-.818337E+03  mag=    -0.0000
   8 F= -.81837073E+03 E0= -.81837073E+03  d E =-.818371E+03  mag=    -0.0000
   9 F= -.81837004E+03 E0= -.81837004E+03  d E =-.818370E+03  mag=    -0.0000
  10 F= -.81837050E+03 E0= -.81837050E+03  d E =-.818370E+03  mag=    -0.0000
  11 F= -.81836030E+03 E0= -.81836030E+03  d E =-.818360E+03  mag=    -0.0000
  12 F= -.81837126E+03 E0= -.81837126E+03  d E =-.818371E+03  mag=    -0.0000
   1 F= -.81837468E+03 E0= -.81837468E+03  d E =-.193135E-12  mag=    -0.0000
   1 F= -.81539457E+03 E0= -.81539298E+03  d E =-.319339E-02  mag=     4.0000
   1 F= -.81638132E+03 E0= -.81638077E+03  d E =-.111132E-02  mag=     4.0000
   1 F= -.81640467E+03 E0= -.81640403E+03  d E =-.127825E-02  mag=     4.0000
   1 F= -.81794513E+03 E0= -.81794503E+03  d E =-.193863E-03  mag=    -0.0001
   1 F= -.81569152E+03 E0= -.81569082E+03  d E =-.815692E+03  mag=     6.1778
   2 F= -.81567348E+03 E0= -.81566969E+03  d E =-.815673E+03  mag=     6.2855
   1 F= -.81820412E+03 E0= -.81820410E+03  d E =-.430929E-04  mag=    -0.0000
   1 F= -.81831505E+03 E0= -.81831504E+03  d E =-.231548E-04  mag=    -0.0011
   1 F= -.81836477E+03 E0= -.81836477E+03  d E =-.155180E-07  mag=     0.0008
   1 F= -.81837449E+03 E0= -.81837449E+03  d E =-.359562E-12  mag=     0.0030
   1 F= -.81838123E+03 E0= -.81838123E+03  d E =-.225041E-19  mag=    -0.0000
   1 F= -.81790429E+03 E0= -.81790429E+03  d E =-.451771E-11  mag=    -0.0000
   1 F= -.81838143E+03 E0= -.81838143E+03  d E =-.138862E-15  mag=    -0.0000
   1 F= -.81838736E+03 E0= -.81838736E+03  d E =-.713540E-17  mag=    -0.0000
   1 F= -.81825230E+03 E0= -.81825230E+03  d E =-.638729E-10  mag=     0.0013
   1 F= -.81836620E+03 E0= -.81836620E+03  d E =-.443389E-17  mag=    -0.0007
   1 F= -.81838162E+03 E0= -.81838162E+03  d E =-.247286E-17  mag=     0.0000
   1 F= -.81839112E+03 E0= -.81839112E+03  d E =-.299060E-27  mag=     0.0000
   1 F= -.81839598E+03 E0= -.81839598E+03  d E =-.146535E-20  mag=     0.0000

       N       E                     dE             d eps       ncg     rms          rms(c)
...
DAV:   9    -0.818397720549E+03    0.11908E-02   -0.20721E-02  1880   0.313E-01    0.471E-01
DAV:  10    -0.818397464726E+03    0.25582E-03   -0.30515E-03  1752   0.111E-01    0.377E-01
DAV:  11    -0.818396525654E+03    0.93907E-03   -0.14599E-03  1488   0.153E-01    0.268E-01
DAV:  12    -0.818395834459E+03    0.69120E-03   -0.46080E-03  1984   0.210E-01    0.241E-01
DAV:  13    -0.818395978350E+03   -0.14389E-03   -0.27573E-03  1768   0.119E-01    0.149E-01
DAV:  14    -0.818395979673E+03   -0.13231E-05   -0.97121E-05   800   0.478E-02
   1 F= -.81839598E+03 E0= -.81839598E+03  d E =-.146535E-20  mag=     0.0000

  free  energy   TOTEN  =      -818.39597967 eV
  energy  without entropy=     -818.39597967  energy(sigma->0) =     -818.39597967
```

With the other k-point the same atoms gave this.

```
   1 F= -.81814250E+03 E0= -.81814250E+03  d E =-.250552E-11  mag=    -0.0000
```

Among the native defects, the two relaxed states gave these values.

| State | E_defect − E_perfect (eV) | Far atoms' constant (V) | E_corr (eV) | E_f against the pure elements, at E_F = 0 (eV) |
|---|---|---|---|---|
| Fe-on-Mn antisite at 0 | 2.092 | 0.000 | 0.000 | 1.34 |
| Mn-on-Fe antisite at 0 | −1.495 | 0.000 | 0.000 | −0.75 |

The pair's cell lies −818.3960 − (−818.9086) = 0.513 eV from the perfect one, and its largest force ended at 0.033 eV/Å. The last 16 of those steps, a run of their own, and the second sampling of k took 371 min of wall time on 16 CPU cores. Far apart the two are cheapest at charges 0 and 0, where they cost (2.092) + (0.000) + (−1.495) + (0.000) = 0.597 eV, counting each one's difference and its correction. Their binding energy is 0.597 − (0.513) = 0.08 ± 0.12 eV, where a positive value means that they attract. The error bar covers the k-points, the corrections and the three relaxations, and leaves out strain between images and the functional. An exchange adds and removes nothing, so the pair costs 0.51 eV under any conditions.

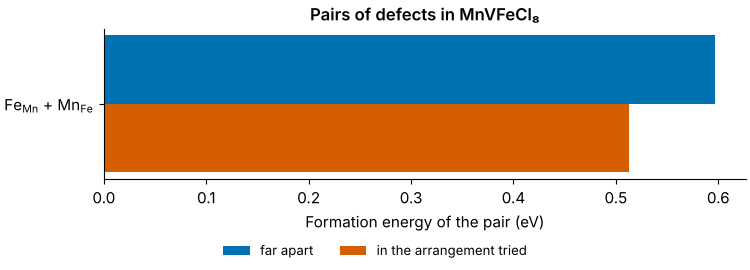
Each neutral pair's formation energy with its two defects far apart, and with the second on the nearest site of its kind to the first one's chosen site, which needn't be the closest pair in the crystal. The difference is their binding energy. A subscript is the site.

One arrangement of each pair was tried: the first defect on its chosen site, and the second on the nearest to that, which needn't be its own best. Another may bind more strongly.
